# Ideal strength: Lu6GeAu, polymorph F1

Lu6GeAu is treated as an alloy, with no charges.

## Ideal strength of Lu6GeAu, polymorph F1

The ideal strength is the highest stress that a perfect crystal bears before it gives way. A real one fails at its flaws far sooner, but the ideal strength sets the limit, and shows which bonds go first and whether shear or tension is the easier way to fail.

This polymorph has several orderings, and the values are for one of them: F1-1, 32 atoms in Pmc21, standing for 87% of the weight at 300 K.

The settings and the unstrained structure are those of the elastic constants: VASP with plane waves up to 600 eV and r²SCAN+rVV10, in a cell of 32 atoms with a 6×5×4 k-mesh. In this calculation the cell at rest has no gap, so every cell's levels are filled by linear tetrahedra, whether or not its distortion opens one. There is no spin polarisation or spin–orbit coupling. A load is applied in steps, each to the last one's relaxed cell. One strain is imposed, and the other five and the atoms relax until those stresses match the unstrained cell's, to forces under 10 meV/Å, or 20 after eight points. A relaxation starts from a guess in the open learned potential PET-OMat, where that stays near the start. That guess could break a bond too soon, so where the stress falls by over 3% straight after its highest, the step is done again without it. A load ends once its stress has fallen by about 2% from its highest, or after twelve steps or 1,200 core-hours, or at a step that doesn't settle. So only the first peak is found, which may be a slip or a change of structure rather than a fracture. The first pull is across the most widely spaced planes. The shear slides the most widely spaced planes along their shortest repeat, in one sense only. The cell keeps whatever symmetry the load leaves it, so a weaker way of failing that breaks that symmetry, or needs a larger cell, would be missed. The numbers of k-points and of points in the Fourier grids stay as they were, so along a stretch the k-mesh gets finer and the grids coarser.

For each point the listings have VASP's last cycle, its energy in eV and its stress, and then the largest force. The stress is in kbar, in the order xx, yy, zz, xy, yz, zx, and is positive in compression. In the tables it is multiplied by −0.1 and resolved on the load. It is the true stress, and the strain is the engineering one. Normal stresses first have the finite basis's offset taken off, which is 0.203 GPa, with tension positive, times the unstrained volume over the cell's own. The unstrained cell keeps a stress of 0.050 0.033 0.049 0.000 0.000 0.000 GPa, with tension positive and in the order xx, yy, zz, yz, xz, xy. Indices are the conventional cell's, and Cartesian directions refer to the frame that has x along a, y along b and z along c. The unstrained cell's last point was:

```
DAV:  14    -0.116277838606E+04    0.36380E-08   -0.58366E-08 16200   0.143E-03
   1 F= -.11627784E+04 E0= -.11627784E+04  d E =0.000000E+00
  in kB      -2.53601    -2.35982    -2.51844     0.00000     0.00000     0.00000
```

### The pull along [0 1 0]

In Cartesian axes the pull is along (0.00, 1.00, 0.00). Each step adds a strain of 4% to the last cell.

Step 1:

```
point 1
DAV:  35    -0.116241739474E+04    0.35128E-07   -0.21633E-06 18000   0.729E-03
   1 F= -.11624174E+04 E0= -.11624174E+04  d E =0.000000E+00
  in kB       1.22054   -34.28676     0.36359     0.00000     0.00000     0.00000
  largest force 79.7 meV/Å
point 2
DAV:  24    -0.116242871409E+04   -0.14505E-06   -0.32040E-06 19800   0.645E-03
   1 F= -.11624287E+04 E0= -.11624287E+04  d E =0.000000E+00
  in kB      -3.75575   -36.33427    -3.58610     0.00000     0.00000     0.00000
  largest force 35.9 meV/Å
point 3
DAV:  18    -0.116243091404E+04   -0.96404E-06   -0.19675E-06 17520   0.721E-03
   1 F= -.11624309E+04 E0= -.11624309E+04  d E =0.000000E+00
  in kB      -2.57820   -35.50039    -2.38841     0.00000     0.00000     0.00000
  largest force 17.2 meV/Å
point 4
DAV:  16    -0.116243117506E+04   -0.58790E-06   -0.13783E-06 16575   0.799E-03
   1 F= -.11624312E+04 E0= -.11624312E+04  d E =0.000000E+00
  in kB      -2.22827   -35.58175    -2.32580     0.00000     0.00000     0.00000
  largest force 7.9 meV/Å
point 5
DAV:  22    -0.116243119162E+04   -0.32014E-07   -0.16602E-06 16815   0.589E-03
   1 F= -.11624312E+04 E0= -.11624312E+04  d E =0.000000E+00
  in kB      -2.41132   -35.59877    -2.34505     0.00000     0.00000     0.00000
  largest force 5.7 meV/Å
```

The last point's cell, positions and forces are:

```
  volume of cell :      836.30
      direct lattice vectors                 reciprocal lattice vectors
     0.000000000  0.000000000  7.090712406     0.000000000  0.000000000  0.141029553
     9.083973337  0.000000000  0.000000000     0.110083987  0.000000000  0.000000000
     0.000000000 12.983692100  0.000000000     0.000000000  0.077019695  0.000000000

 POSITION                                       TOTAL-FORCE (eV/Angst)
 -----------------------------------------------------------------------------------
      4.54199      2.10985      2.54797         0.000000     -0.001118     -0.000206
      0.00000     11.83133      4.32026         0.000000     -0.001595     -0.000811
      4.54199     10.87384      6.09332         0.000000      0.001118     -0.000206
      0.00000      1.15236      0.77491         0.000000      0.001595     -0.000811
      6.33517      3.69137      4.14715        -0.001253      0.000542     -0.000487
      2.77410     10.33785      3.88288        -0.001068     -0.001301     -0.000860
      6.33517      9.29232      0.60179        -0.001253     -0.000542     -0.000487
      2.77410      2.64585      0.33753        -0.001068      0.001301     -0.000860
      4.54199     12.33576      1.46013         0.000000     -0.003135     -0.000334
      0.00000      2.18582      5.27680         0.000000      0.000397      0.000506
      4.54199      0.64793      5.00549         0.000000      0.003135     -0.000334
      0.00000     10.79787      1.73144         0.000000     -0.000397      0.000506
      1.74168      6.90025      3.34016        -0.000075      0.000105      0.000324
      7.25673      0.59373      2.89478         0.000656     -0.000364     -0.000645
      1.82724      0.59373      2.89478        -0.000656     -0.000364     -0.000645
      7.34229      6.90025      3.34016         0.000075      0.000105      0.000324
      1.74168      6.08344      6.88552        -0.000075     -0.000105      0.000324
      7.25673     12.38996      6.44013         0.000656      0.000364     -0.000645
      1.82724     12.38996      6.44013        -0.000656      0.000364     -0.000645
      7.34229      6.08344      6.88552         0.000075     -0.000105      0.000324
      2.74881      3.69137      4.14715         0.001253      0.000542     -0.000487
      6.30987     10.33785      3.88288         0.001068     -0.001301     -0.000860
      2.74881      9.29232      0.60179         0.001253     -0.000542     -0.000487
      6.30987      2.64585      0.33753         0.001068      0.001301     -0.000860
      0.00000      9.12838      5.64190         0.000000     -0.000587      0.001450
      4.54199      7.51934      5.30372         0.000000      0.000563     -0.000216
      0.00000      3.85531      2.09655         0.000000      0.000587      0.001450
      4.54199      5.46435      1.75837         0.000000     -0.000563     -0.000216
      0.00000      5.02089      4.85275         0.000000     -0.005059      0.002666
      4.54199      8.24696      2.57143         0.000000      0.000764      0.000281
      0.00000      7.96280      1.30739         0.000000      0.005059      0.002666
      4.54199      4.73673      6.11679         0.000000     -0.000764      0.000281
 -----------------------------------------------------------------------------------
    total drift:                                0.000000     -0.000000      0.010307
```

The table follows the longest of each kind of bond that the unstrained crystal has, which are the contacts within 1.2 times an atom's nearest distance and under 1 Å longer than the sum of the covalent radii. Together, the steps are:

| strain (%) | stress (GPa) | energy (meV/atom) | volume (Å³/atom) | space group | longest Au–Lu (Å) | longest Ge–Lu (Å) | longest Lu–Lu (Å) |
| --- | --- | --- | --- | --- | --- | --- | --- |
| 0.00 | 0.033 | 0.00 | 25.696 | Pmc21 | 3.196 | 3.319 | 3.527 |
| 4.00 | 3.360 | 10.85 | 26.134 | Pmc21 | 3.201 | 3.473 | 3.517 |

In the relaxed steps the other five stresses stay within 0.014 GPa of the unstrained cell's. The first step's rise in stress over its strain is 83.2 GPa, where the elastic tensor, calculated separately, gives 86.0 for a very small one. The work of a step is the mean of stress times volume at its two ends, times its logarithmic strain, summed over the components. Up to step 1 that comes to 10.7 meV per atom, against a rise in energy of 10.8.

The stress was at its highest in the last relaxed step, and the next step did not finish, so that stress, 3.36 GPa at a strain of 4.0%, is only a lower bound on this path's strength.

### The shear on (0 −1 0) along [0 0 1]

In Cartesian axes the plane's normal is (0.00, -1.00, 0.00), and the side that it faces slides along (0.00, 0.00, 1.00). Each step adds a strain of 5.3% to the last cell. At step 4 the stress fell when the relaxation started from the guess, so that run is set aside, and from that step on the listings are of runs without one.

Step 1:

```
point 1
DAV:  29    -0.116257008657E+04   -0.10623E-05   -0.11042E-05 30870   0.105E-02
   1 F= -.11625701E+04 E0= -.11625701E+04  d E =0.000000E+00
  in kB      -4.41719    -6.28359    -8.27451     0.00000    13.23127     0.00000
  largest force 142.9 meV/Å
point 2
DAV:  22    -0.116259571698E+04   -0.46319E-06   -0.55254E-06 26160   0.144E-02
   1 F= -.11625957E+04 E0= -.11625957E+04  d E =0.000000E+00
  in kB       1.52651     1.97067     1.41099     0.00000    13.79898     0.00000
  largest force 115.5 meV/Å
point 3
DAV:  19    -0.116260319642E+04   -0.65783E-06   -0.70636E-06 25125   0.922E-03
   1 F= -.11626032E+04 E0= -.11626032E+04  d E =0.000000E+00
  in kB      -1.54060    -1.15863    -1.53016     0.00000    13.46852     0.00000
  largest force 30.2 meV/Å
point 4
DAV:  19    -0.116260343292E+04   -0.12635E-05   -0.13394E-06 18930   0.823E-03
   1 F= -.11626034E+04 E0= -.11626034E+04  d E =0.000000E+00
  in kB      -2.77603    -2.66666    -2.70690     0.00000    13.40155     0.00000
  largest force 9.1 meV/Å
point 5
DAV:  16    -0.116260366579E+04    0.49232E-06   -0.11218E-06 18900   0.677E-03
   1 F= -.11626037E+04 E0= -.11626037E+04  d E =0.000000E+00
  in kB      -2.63144    -2.48976    -2.62997     0.00000    13.45116     0.00000
  largest force 3.2 meV/Å
```

The last point's cell, positions and forces are:

```
  volume of cell :      821.35
      direct lattice vectors                 reciprocal lattice vectors
     0.000000000  0.000000000  7.165498243    -0.000000000  0.007415926  0.139557637
     9.185544771  0.000000000  0.000000000     0.108866706  0.000000000 -0.000000000
    -0.000000000 12.478992024 -0.663118714     0.000000000  0.080134677  0.000000000

 POSITION                                       TOTAL-FORCE (eV/Angst)
 -----------------------------------------------------------------------------------
      4.59277      2.08797      2.52051         0.000000     -0.000068      0.000326
      0.00000     11.42053      3.74005         0.000000     -0.000547      0.000008
      4.59277     10.38227      5.54427        -0.000000     -0.000101     -0.000354
      0.00000      1.09532      0.77499         0.000000      0.000058     -0.000493
      6.42722      3.59928      4.10530         0.001056      0.000913     -0.000366
      2.78918      9.93610      3.33333        -0.001725      0.000023      0.000827
      6.40088      8.94694      0.07316         0.001733      0.000706      0.000394
      2.80547      2.52104      0.28062        -0.001302      0.000172     -0.001602
      4.59277     11.84532      0.84675         0.000000     -0.002028      0.001222
      0.00000      2.10294      5.31642         0.000000      0.001853      0.000961
      4.59277      0.59373      4.99421         0.000000     -0.000227     -0.000882
      0.00000     10.40328      1.11690        -0.000000     -0.000190      0.001876
      1.74761      6.64506      2.98495         0.000450     -0.001227      0.001143
      7.32229      0.55642      2.89991         0.000831      0.001369     -0.000445
      1.86325      0.55642      2.89991        -0.000831      0.001369     -0.000445
      7.43793      6.64506      2.98495        -0.000450     -0.001227      0.001143
      1.78577      5.81258      6.65426        -0.000212      0.000687      0.000570
      7.31835     11.89074      5.85654        -0.000498     -0.000019     -0.000042
      1.86719     11.89074      5.85654         0.000498     -0.000019     -0.000042
      7.39978      5.81258      6.65426         0.000212      0.000687      0.000570
      2.75832      3.59928      4.10530        -0.001056      0.000913     -0.000366
      6.39637      9.93610      3.33333         0.001725      0.000023      0.000827
      2.78466      8.94694      0.07316        -0.001733      0.000706      0.000394
      6.38007      2.52104      0.28062         0.001302      0.000172     -0.001602
      0.00000      8.78570      5.23145         0.000000     -0.003026     -0.001058
      4.59277      7.20847      4.84669        -0.000000      0.001688     -0.000238
      0.00000      3.77140      1.90848         0.000000     -0.001047     -0.001074
      4.59277      5.17680      1.63396         0.000000     -0.000746      0.000029
      0.00000      4.86601      4.59963         0.000000     -0.001469      0.000799
      4.59277      7.96738      2.07961         0.000000      0.000425      0.000268
      0.00000      7.59478      0.91165         0.000000      0.000846     -0.002663
      4.59277      4.54564      6.06895        -0.000000     -0.000672      0.000319
 -----------------------------------------------------------------------------------
    total drift:                               -0.000000      0.012512      0.018579
```

Step 2:

```
point 1
DAV:  27    -0.116203981522E+04   -0.76019E-06   -0.84097E-07 19020   0.382E-02
   1 F= -.11620398E+04 E0= -.11620398E+04  d E =0.000000E+00
  in kB      -1.05874    -3.14322    -4.62068     0.00000    27.98813     0.00000
  largest force 111.5 meV/Å
point 2
DAV:  23    -0.116205818673E+04   -0.61651E-06   -0.65132E-06 26865   0.950E-03
   1 F= -.11620582E+04 E0= -.11620582E+04  d E =0.000000E+00
  in kB      -2.66026    -2.07241    -1.58679     0.00000    27.25504     0.00000
  largest force 37.2 meV/Å
point 3
DAV:  24    -0.116205972377E+04    0.70984E-07   -0.92704E-07 19065   0.606E-03
   1 F= -.11620597E+04 E0= -.11620597E+04  d E =0.000000E+00
  in kB      -2.61166    -2.13276    -2.61168     0.00000    26.67180     0.00000
  largest force 12.9 meV/Å
point 4
DAV:  19    -0.116206008263E+04   -0.64593E-06   -0.60470E-07 18900   0.439E-03
   1 F= -.11620601E+04 E0= -.11620601E+04  d E =0.000000E+00
  in kB      -2.49954    -2.55927    -2.73030     0.00000    26.73807     0.00000
  largest force 5.6 meV/Å
```

The last point's cell, positions and forces are:

```
  volume of cell :      819.55
      direct lattice vectors                 reciprocal lattice vectors
     0.000000000  0.000000000  7.122973615    -0.000000000  0.014867414  0.140390805
     9.225272453  0.000000000  0.000000000     0.108397883  0.000000000 -0.000000000
    -0.000000000 12.471929709 -1.320779823     0.000000000  0.080180054 -0.000000000

 POSITION                                       TOTAL-FORCE (eV/Angst)
 -----------------------------------------------------------------------------------
      4.61264      2.07764      2.45239        -0.000000     -0.000527      0.001329
      0.00000     11.44534      3.09320        -0.000000      0.002321      0.000498
      4.61264     10.34610      4.90088        -0.000000     -0.004628     -0.000424
      0.00000      1.07955      0.77338        -0.000000     -0.004842     -0.001382
      6.47384      3.64000      3.94001         0.000875      0.003761      0.003212
      2.78981      9.90096      2.70731         0.000304     -0.001612      0.001876
      6.43158      8.95174     -0.50637        -0.000187     -0.001423     -0.001918
      2.82632      2.52166      0.19514        -0.000489      0.002571     -0.001720
      4.61264     11.82015      0.22165        -0.000000     -0.001372     -0.004200
      0.00000      2.17878      5.28989        -0.000000     -0.000628      0.000984
      4.61264      0.56334      4.93316        -0.000000      0.000699      0.005355
      0.00000     10.42636      0.48493        -0.000000     -0.003339      0.000277
      1.74548      6.62268      2.63167         0.002115      0.000362      0.000328
      7.34826      0.54733      2.89459        -0.001162      0.002323     -0.001987
      1.87701      0.54733      2.89459         0.001162      0.002323     -0.001987
      7.47979      6.62268      2.63167        -0.002115      0.000362      0.000328
      1.80697      5.80097      6.34888         0.002353      0.000367     -0.003361
      7.33378     11.86837      5.17601        -0.001214      0.000114      0.002298
      1.89150     11.86837      5.17601         0.001214      0.000114      0.002298
      7.41830      5.80097      6.34888        -0.002353      0.000367     -0.003361
      2.75143      3.64000      3.94001        -0.000875      0.003761      0.003212
      6.43546      9.90096      2.70731        -0.000304     -0.001612      0.001876
      2.79369      8.95174     -0.50637         0.000187     -0.001423     -0.001918
      6.39896      2.52166      0.19514         0.000489      0.002571     -0.001720
      0.00000      8.78966      4.66873        -0.000000     -0.005614     -0.000504
      4.61264      7.17214      4.35151        -0.000000      0.002773     -0.000548
      0.00000      3.81237      1.61563        -0.000000     -0.002559      0.003998
      4.61264      5.12656      1.49167        -0.000000      0.001388     -0.002646
      0.00000      4.86975      4.28039        -0.000000      0.002687      0.002297
      4.61264      7.93174      1.51833        -0.000000     -0.000473      0.003174
      0.00000      7.63352      0.55805        -0.000000      0.003133     -0.004483
      4.61264      4.57041      5.89665        -0.000000     -0.001943     -0.001182
 -----------------------------------------------------------------------------------
    total drift:                               -0.000000     -0.020050     -0.012687
```

Step 3:

```
point 1
DAV:  26    -0.116115462578E+04    0.15160E-05   -0.40171E-07 18945   0.284E-02
   1 F= -.11611546E+04 E0= -.11611546E+04  d E =0.000000E+00
  in kB      -2.76033    -0.85904    -4.82978     0.00000    34.69096     0.00000
  largest force 176.6 meV/Å
point 2
DAV:  25    -0.116117139637E+04   -0.48277E-06   -0.50242E-07 18900   0.953E-03
   1 F= -.11611714E+04 E0= -.11611714E+04  d E =0.000000E+00
  in kB      -1.83001    -2.13948    -1.38902     0.00000    37.63363     0.00000
  largest force 62.9 meV/Å
point 3
DAV:  22    -0.116117500353E+04    0.89334E-06   -0.80946E-07 19230   0.862E-03
   1 F= -.11611750E+04 E0= -.11611750E+04  d E =0.000000E+00
  in kB      -4.81301    -4.70845    -4.42395     0.00000    36.03147     0.00000
  largest force 91.7 meV/Å
point 4
DAV:  19    -0.116117530244E+04    0.33921E-06   -0.70396E-07 18930   0.876E-03
   1 F= -.11611753E+04 E0= -.11611753E+04  d E =0.000000E+00
  in kB      -2.69959    -2.57791    -2.52122     0.00000    37.12608     0.00000
  largest force 29.7 meV/Å
point 5
DAV:  20    -0.116117624475E+04   -0.36182E-06   -0.10441E-06 18900   0.462E-03
   1 F= -.11611762E+04 E0= -.11611762E+04  d E =0.000000E+00
  in kB      -1.54061    -1.43470    -1.64187     0.00000    36.15593     0.00000
  largest force 17.9 meV/Å
point 6
DAV:  18    -0.116117660867E+04    0.13437E-06   -0.10951E-05 27105   0.342E-02
   1 F= -.11611766E+04 E0= -.11611766E+04  d E =0.000000E+00
  in kB      -6.27750    -6.07763    -6.25559     0.00000    35.95439     0.00000
  largest force 14.0 meV/Å
point 7
DAV:  25    -0.116117654855E+04    0.43761E-06   -0.83614E-06 30705   0.111E-02
   1 F= -.11611765E+04 E0= -.11611765E+04  d E =0.000000E+00
  in kB      -3.44154    -3.29267    -3.46748     0.00000    36.19481     0.00000
  largest force 20.0 meV/Å
point 8
DAV:  21    -0.116117641241E+04   -0.15266E-05   -0.15528E-05 36855   0.982E-03
   1 F= -.11611764E+04 E0= -.11611764E+04  d E =0.000000E+00
  in kB      -1.78437    -1.61846    -1.78831     0.00000    36.19080     0.00000
  largest force 9.7 meV/Å
point 9
DAV:  21    -0.116117640972E+04   -0.43362E-06   -0.14552E-06 19500   0.518E-03
   1 F= -.11611764E+04 E0= -.11611764E+04  d E =0.000000E+00
  in kB      -2.30116    -2.07793    -2.20979     0.00000    36.36315     0.00000
  largest force 5.9 meV/Å
point 10
DAV:  19    -0.116117596581E+04    0.10789E-05   -0.52554E-07 18900   0.104E-02
   1 F= -.11611760E+04 E0= -.11611760E+04  d E =0.000000E+00
  in kB      -3.65816    -3.55724    -3.73346     0.00000    36.24191     0.00000
  largest force 7.4 meV/Å
point 11
DAV:  28    -0.116117668160E+04    0.19002E-06   -0.88455E-06 30180   0.878E-03
   1 F= -.11611767E+04 E0= -.11611767E+04  d E =0.000000E+00
  in kB      -5.79194    -5.62466    -5.83912     0.00000    36.29630     0.00000
  largest force 10.1 meV/Å
point 12
DAV:  18    -0.116117631381E+04    0.36228E-06   -0.82738E-07 18900   0.431E-03
   1 F= -.11611763E+04 E0= -.11611763E+04  d E =0.000000E+00
  in kB      -2.54432    -2.44463    -2.78112     0.00000    36.23030     0.00000
  largest force 8.7 meV/Å
```

The last point's cell, positions and forces are:

```
  volume of cell :      815.94
      direct lattice vectors                 reciprocal lattice vectors
    -0.000000000  0.000000000  7.098144246    -0.000000000  0.022359024  0.140881893
     9.218525276  0.000000000  0.000000000     0.108477221  0.000000000  0.000000000
     0.000000000 12.469642002 -1.979026693     0.000000000  0.080194764 -0.000000000

 POSITION                                       TOTAL-FORCE (eV/Angst)
 -----------------------------------------------------------------------------------
      4.60926      2.06448      2.35976         0.000000      0.003074      0.005373
      0.00000     11.46344      2.41215         0.000000     -0.001437     -0.003828
      4.60926     10.33654      4.20986         0.000000     -0.002850      0.001913
      0.00000      1.07018      0.71703         0.000000      0.003450      0.003512
      6.47229      3.66952      3.81023        -0.006046      0.000394     -0.001002
      2.77348      9.83289      2.03551         0.001979      0.007029      0.001372
      6.41704      8.96980     -1.14380        -0.005529     -0.003017     -0.001524
      2.82658      2.52876      0.07940        -0.000949     -0.005254      0.000789
      4.60926     11.80412     -0.45548         0.000000      0.004614     -0.001094
      0.00000      2.20163      5.20127         0.000000     -0.001865     -0.002332
      4.60926      0.54143      4.85374         0.000000      0.000784      0.003085
      0.00000     10.45225     -0.18211         0.000000      0.003059     -0.003169
      1.72982      6.57726      2.40695         0.004510     -0.001920     -0.007171
      7.34352      0.54587      2.85026         0.003644      0.001853      0.005662
      1.87501      0.54587      2.85026        -0.003644      0.001853      0.005662
      7.48870      6.57726      2.40695        -0.004510     -0.001920     -0.007171
      1.80781      5.85080     -0.92126        -0.000661      0.001232      0.001479
      7.31122     11.84748      4.46849        -0.000921     -0.001929     -0.004360
      1.90731     11.84748      4.46849         0.000921     -0.001929     -0.004360
      7.41072      5.85080     -0.92126         0.000661      0.001232      0.001479
      2.74624      3.66952      3.81023         0.006046      0.000394     -0.001002
      6.44505      9.83289      2.03551        -0.001979      0.007029      0.001372
      2.80149      8.96980     -1.14380         0.005529     -0.003017     -0.001524
      6.39194      2.52876      0.07940         0.000949     -0.005254      0.000789
      0.00000      8.83255      4.06717         0.000000     -0.006902      0.003781
      4.60926      7.16508      3.89689         0.000000     -0.003655      0.000426
      0.00000      3.80929      1.44031         0.000000     -0.002437     -0.001869
      4.60926      5.06022      1.35333         0.000000     -0.002879     -0.001989
      0.00000      4.87164      4.11457         0.000000      0.001821      0.004058
      4.60926      7.83094      0.89849         0.000000      0.004508     -0.002541
      0.00000      7.73127      0.38014         0.000000      0.001103      0.002104
      4.60926      4.63444      5.73913         0.000000      0.002836      0.002079
 -----------------------------------------------------------------------------------
    total drift:                                0.000000      0.024562      0.022687
```

Step 4:

```
point 1
DAV:  21    -0.115989822325E+04    0.16444E-07   -0.25238E-06 20250   0.820E-02
   1 F= -.11598982E+04 E0= -.11598982E+04  d E =0.000000E+00
  in kB      -1.13236    -1.14866    -1.19571     0.00000    56.99013     0.00000
  largest force 316.9 meV/Å
point 2
DAV:  22    -0.116008680395E+04    0.34273E-06   -0.89314E-06 28065   0.283E-02
   1 F= -.11600868E+04 E0= -.11600868E+04  d E =0.000000E+00
  in kB       0.49139    -0.26085     0.47324     0.00000    47.02034     0.00000
  largest force 140.5 meV/Å
point 3
DAV:  25    -0.116016641163E+04    0.25643E-06   -0.60238E-06 25620   0.896E-03
   1 F= -.11601664E+04 E0= -.11601664E+04  d E =0.000000E+00
  in kB      -5.76388    -6.25876    -4.77845     0.00000    41.58535     0.00000
  largest force 104.8 meV/Å
point 4
DAV:  33    -0.116016644084E+04    0.69031E-06   -0.12487E-06 19590   0.115E-02
   1 F= -.11601664E+04 E0= -.11601664E+04  d E =0.000000E+00
  in kB      -6.29579    -6.79803    -5.31190     0.00000    41.58529     0.00000
  largest force 108.4 meV/Å
point 5
DAV:  23    -0.116023789093E+04   -0.84369E-06   -0.45222E-06 24510   0.662E-03
   1 F= -.11602379E+04 E0= -.11602379E+04  d E =0.000000E+00
  in kB      -1.64736    -2.60539    -1.52283     0.00000    37.16274     0.00000
  largest force 76.6 meV/Å
point 6
DAV:  23    -0.116028116609E+04    0.14779E-05   -0.58781E-07 18900   0.117E-02
   1 F= -.11602812E+04 E0= -.11602812E+04  d E =0.000000E+00
  in kB      -1.41204    -1.72200    -0.87981     0.00000    33.26823     0.00000
  largest force 74.2 meV/Å
point 7
DAV:  22    -0.116029730404E+04    0.23504E-06   -0.17157E-06 20250   0.955E-03
   1 F= -.11602973E+04 E0= -.11602973E+04  d E =0.000000E+00
  in kB       0.06606    -2.14345    -0.46817     0.00000    28.86453     0.00000
  largest force 104.0 meV/Å
point 8
DAV:  23    -0.116030302522E+04   -0.18167E-06   -0.92286E-07 18900   0.500E-03
   1 F= -.11603030E+04 E0= -.11603030E+04  d E =0.000000E+00
  in kB      -2.06587    -0.64888    -1.90568     0.00000    28.78476     0.00000
  largest force 166.1 meV/Å
point 9
DAV:  21    -0.116030806371E+04    0.13032E-05   -0.40829E-06 23910   0.133E-02
   1 F= -.11603081E+04 E0= -.11603081E+04  d E =0.000000E+00
  in kB      -3.73960    -2.36734    -4.35807     0.00000    29.44500     0.00000
  largest force 97.6 meV/Å
point 10
DAV:  20    -0.116031333648E+04   -0.10107E-05   -0.54035E-06 25545   0.109E-02
   1 F= -.11603133E+04 E0= -.11603133E+04  d E =0.000000E+00
  in kB      -2.40603    -2.49921    -2.25669     0.00000    28.88228     0.00000
  largest force 33.7 meV/Å
point 11
DAV:  29    -0.116031332574E+04   -0.97384E-06   -0.35723E-06 24015   0.774E-03
   1 F= -.11603133E+04 E0= -.11603133E+04  d E =0.000000E+00
  in kB      -2.37885    -2.47212    -2.23343     0.00000    28.88631     0.00000
  largest force 33.8 meV/Å
point 12
DAV:  19    -0.116031424344E+04   -0.91843E-06   -0.35028E-06 23580   0.760E-03
   1 F= -.11603142E+04 E0= -.11603142E+04  d E =0.000000E+00
  in kB      -2.56564    -2.29727    -2.69322     0.00000    28.73937     0.00000
  largest force 8.7 meV/Å
```

The last point's cell, positions and forces are:

```
  volume of cell :      817.78
      direct lattice vectors                 reciprocal lattice vectors
    -0.000000000  0.000000000  7.139382700    -0.000000000  0.030134982  0.140068132
     9.266594006  0.000000000  0.000000000     0.107914515  0.000000000  0.000000000
     0.000000000 12.361121978 -2.659435702     0.000000000  0.080898805 -0.000000000

 POSITION                                       TOTAL-FORCE (eV/Angst)
 -----------------------------------------------------------------------------------
      4.63330      2.05005      2.27294         0.000000     -0.000925     -0.003565
      0.00000     11.47370      1.62233         0.000000     -0.001819      0.004246
      4.63330     10.23549      3.42744         0.000000     -0.000319     -0.002958
      0.00000      1.07616      0.59919         0.000000      0.002910     -0.001736
      6.47660      3.65153      3.80206         0.000390     -0.001932     -0.005960
      2.86393      9.58017      1.23896         0.002715      0.003700      0.001136
      6.50114      8.94933      5.13891         0.002939     -0.003531     -0.006019
      2.82680      2.50362     -0.00170         0.001413      0.001208      0.004622
      4.63330     11.69519     -1.27405         0.000000      0.003152      0.003063
      0.00000      2.15017      5.11040         0.000000     -0.003338     -0.005895
      4.63330      0.52786      4.76358         0.000000     -0.005086     -0.000829
      0.00000     10.29873     -0.88239         0.000000     -0.005327     -0.005643
      1.76219      6.49256      2.47069        -0.002037      0.001270      0.003857
      7.37680      0.56902      2.72080        -0.003309     -0.001605      0.003650
      1.88980      0.56902      2.72080         0.003309     -0.001605      0.003650
      7.50441      6.49256      2.47069         0.002037      0.001270      0.003857
      1.88519      5.95916     -0.89476         0.002263      0.002713     -0.002020
      7.35126     11.74683      3.69256        -0.005650     -0.001289      0.003151
      1.91533     11.74683      3.69256         0.005650     -0.001289      0.003151
      7.38140      5.95916     -0.89476        -0.002263      0.002713     -0.002020
      2.78999      3.65153      3.80206        -0.000390     -0.001932     -0.005960
      6.40267      9.58017      1.23896        -0.002715      0.003700      0.001136
      2.76546      8.94933      5.13891        -0.002939     -0.003531     -0.006019
      6.43980      2.50362     -0.00170        -0.001413      0.001208      0.004622
      0.00000      9.04052      3.12916         0.000000      0.003443     -0.001490
      4.63330      6.90741      3.85952         0.000000      0.008115      0.003175
      0.00000      3.76076      1.52699         0.000000     -0.001946      0.006025
      4.63330      5.02456      1.32129         0.000000     -0.001112      0.004947
      0.00000      4.82549      4.25311         0.000000      0.004203     -0.001892
      4.63330      7.53443     -0.12307         0.000000     -0.001455     -0.000005
      0.00000      7.75728      0.43590         0.000000      0.002525     -0.001021
      4.63330      4.51571      5.77270         0.000000     -0.004088     -0.001258
 -----------------------------------------------------------------------------------
    total drift:                               -0.000000     -0.006214     -0.019035
```

The table follows the longest of each kind of bond that the unstrained crystal has, which are the contacts within 1.2 times an atom's nearest distance and under 1 Å longer than the sum of the covalent radii. Together, the steps are:

| strain (%) | stress (GPa) | energy (meV/atom) | volume (Å³/atom) | space group | longest Au–Lu (Å) | longest Ge–Lu (Å) | longest Lu–Lu (Å) |
| --- | --- | --- | --- | --- | --- | --- | --- |
| 0.00 | 0.000 | 0.00 | 25.696 | Pmc21 | 3.196 | 3.319 | 3.527 |
| 5.31 | 1.345 | 5.46 | 25.667 | Pm | 3.265 | 3.326 | 3.565 |
| 10.58 | 2.674 | 22.45 | 25.611 | Pm | 3.343 | 3.323 | 3.606 |
| 15.85 | 3.623 | 50.06 | 25.498 | Pm | 3.584 | 3.309 | 3.630 |
| 21.30 | 2.874 | 77.00 | 25.556 | Pm | 4.628 | 3.455 | 3.682 |

In the relaxed steps the other five stresses stay within 0.025 GPa of the unstrained cell's. The first step's rise in stress over its strain is 25.3 GPa, where the elastic tensor, calculated separately, gives 25.0 for a very small one. The work of a step is the mean of stress times volume at its two ends, times its logarithmic strain, summed over the components. Up to step 3 that comes to 49.5 meV per atom, against a rise in energy of 50.1.

The highest stress is 3.62 GPa, at step 3, so the peak lies at a strain between 10.6 and 21.3%. If the curve bends downwards, no step rises by more than the one before it, so the peak is at most 2 × 3.623 − 2.674 = 4.57 GPa. The strength is then 3.62 to 4.57 GPa. At step 4 the bond that has stretched most in proportion, which need not be the longest, is Au–Lu, from 2.99 Å at rest to 4.63. By the last relaxed step a new bond has formed, Lu–Au, from 4.60 Å at rest to 2.98, so the structure is rearranging and not only stretching. A contact that was no bond at rest counts as a new one once it comes from beyond 1.25 to within 1.15 times its atom's nearest distance at rest, or from beyond 1.5 to within 1.2, if it is then under 1 Å longer than the sum of the covalent radii.

### All the loads

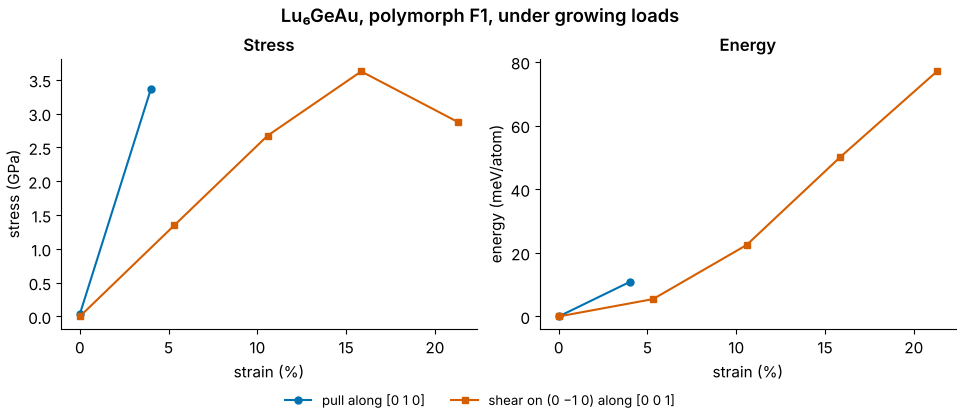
The stress (left) and the energy (right) of polymorph F1 along each load, with the other strains and the atoms relaxed at every step. A curve's peak, which lies near its highest point, is its ideal strength. A curve that ends without a peak gives only a lower bound on its strength.

These strengths are for a perfect crystal at 0 K, with its symmetry kept, and along these loads alone. The weakest direction may be another, and vibrations and flaws would lower them all. Their ranges come from the steps' size alone, and leave out the k-mesh and the functional's error.
